# Carrier masses: Dy3Au4F13, polymorph S1

The bands are VASP's, in r²SCAN, with a Hubbard U where the polymorph has one.

The nominal charges in Dy3Au4F13 are Dy +3, Au +1 and F -1.

## Carrier masses of Dy3Au4F13 (S1)

The values are those of state S1, which stands for the polymorph.

### The bands

The cell, in Å, is the one relaxed in r²SCAN+rVV10, with 40 atoms. Tensors below are in its Cartesian frame, directions in square brackets are the nearest short multiples of its vectors, within 8°, and k-points are fractions of its reciprocal vectors.

```
    4.3040     0.0000    -0.0024
    0.0000     6.6738     0.0000
   -2.1504     0.0000    18.6549
```

The density was found in r²SCAN without spin–orbit coupling, in VASP, with plane waves to 500 eV on a 6×4×2 mesh. rVV10, which serves the forces, is left out.

VASP printed these iterations, with the energy, its change and the residuals:

```
       N       E                     dE             d eps       ncg     rms          rms(c)
DAV:   1    -0.790992001444E+03   -0.79099E+03   -0.94238E+00 19248   0.188E+01    0.129E+01
DAV:   2    -0.790942474075E+03    0.49527E-01   -0.10445E+00 17552   0.101E+01    0.781E+00
DAV:   3    -0.790944478030E+03   -0.20040E-02   -0.22024E-01 20936   0.281E+00    0.430E+00
DAV:   4    -0.790944207411E+03    0.27062E-03   -0.20998E-02 20056   0.194E+00    0.793E-01
DAV:   5    -0.790943947954E+03    0.25946E-03   -0.76023E-03 19496   0.939E-01    0.246E-01
DAV:   6    -0.790943910286E+03    0.37668E-04   -0.15643E-03 17144   0.338E-01    0.179E-01
DAV:   7    -0.790943876618E+03    0.33668E-04   -0.98590E-05  8432   0.103E-01    0.133E-01
DAV:   8    -0.790943873888E+03    0.27304E-05   -0.83348E-05  7680   0.703E-02    0.486E-02
DAV:   9    -0.790943864594E+03    0.92935E-05   -0.66333E-05  7680   0.872E-02    0.318E-02
DAV:  10    -0.790943864934E+03   -0.34002E-06   -0.30138E-05  7680   0.405E-02
   1 F= -.79094386E+03 E0= -.79094375E+03  d E =-.227129E-03
```

Transport needs the bands' slopes within a few kT of each edge, which a uniform mesh smooths over where a valley is narrow. So the levels were found on a 10×6×4 mesh, and its spacing was then halved, up to three times, wherever a band bends sharply near an edge. That gave 206 distinct k-points, 88 of them on the uniform mesh. 9 valence and 2 conduction bands come within 1.2 eV of the edges, and BoltzTraP2 fitted each by a Fourier series that reaches 138 Å in real space. The density, the levels and the fit took 6933 s on 16 CPUs (AMD EPYC).

These are the levels in eV that VASP returned at the 160 k-points that come nearest to either edge, with the nearest first. V1 is the highest valence level and C1 the lowest conduction level.

| k | V3 | V2 | V1 | C1 | C2 |
| --- | --- | --- | --- | --- | --- |
| (0, 0, 0) | 1.3144 | 1.3504 | 1.8394 | 3.0491 | 3.2647 |
| (0, 0, 0.125) | 1.3140 | 1.3503 | 1.8394 | 3.0491 | 3.2646 |
| (0, 0, 0.25) | 1.3131 | 1.3502 | 1.8393 | 3.0490 | 3.2644 |
| (0, 0, 0.5) | 1.3119 | 1.3500 | 1.8393 | 3.0490 | 3.2643 |
| (0, 0, 0.375) | 1.3122 | 1.3500 | 1.8393 | 3.0490 | 3.2643 |
| (0.45, 0.167, 0) | 1.4237 | 1.5168 | 1.8353 | 1.8883 | 3.2058 |
| (0.45, 0.167, 0.125) | 1.4237 | 1.5168 | 1.8353 | 1.8883 | 3.2058 |
| (0.45, 0.167, 0.25) | 1.4237 | 1.5168 | 1.8353 | 1.8883 | 3.2057 |
| (0.45, 0.167, 0.375) | 1.4237 | 1.5168 | 1.8353 | 1.8883 | 3.2058 |
| (0.45, 0.167, 0.5) | 1.4237 | 1.5168 | 1.8353 | 1.8883 | 3.2058 |
| (0.45, 0.167, −0.375) | 1.4237 | 1.5169 | 1.8353 | 1.8883 | 3.2059 |
| (0.45, 0.167, −0.25) | 1.4238 | 1.5168 | 1.8354 | 1.8883 | 3.2059 |
| (0.45, 0.167, −0.125) | 1.4237 | 1.5168 | 1.8354 | 1.8883 | 3.2058 |
| (0, 0.083, 0) | 1.2935 | 1.3510 | 1.8089 | 3.0585 | 3.2830 |
| (0, 0.083, 0.125) | 1.2931 | 1.3510 | 1.8089 | 3.0585 | 3.2830 |
| (0, 0.083, 0.25) | 1.2922 | 1.3510 | 1.8089 | 3.0584 | 3.2829 |
| (0, 0.083, 0.375) | 1.2914 | 1.3510 | 1.8089 | 3.0583 | 3.2828 |
| (0, 0.083, 0.5) | 1.2910 | 1.3509 | 1.8089 | 3.0583 | 3.2827 |
| (0.5, 0.25, 0) | 1.4392 | 1.5100 | 1.8063 | 1.9275 | 3.2400 |
| (0.5, 0.25, 0.125) | 1.4392 | 1.5100 | 1.8063 | 1.9275 | 3.2400 |
| (0.5, 0.25, 0.25) | 1.4392 | 1.5100 | 1.8063 | 1.9275 | 3.2400 |
| (0.5, 0.25, 0.375) | 1.4392 | 1.5100 | 1.8063 | 1.9275 | 3.2400 |
| (0.5, 0.25, 0.5) | 1.4392 | 1.5100 | 1.8063 | 1.9275 | 3.2400 |
| (0.45, 0.083, 0) | 1.4198 | 1.5287 | 1.7971 | 1.9296 | 3.1430 |
| (0.45, 0.083, 0.125) | 1.4198 | 1.5287 | 1.7971 | 1.9296 | 3.1430 |
| (0.45, 0.083, 0.25) | 1.4198 | 1.5287 | 1.7971 | 1.9296 | 3.1430 |
| (0.45, 0.083, 0.375) | 1.4198 | 1.5287 | 1.7971 | 1.9296 | 3.1430 |
| (0.45, 0.083, 0.5) | 1.4198 | 1.5287 | 1.7971 | 1.9296 | 3.1430 |
| (0.45, 0.083, −0.375) | 1.4198 | 1.5287 | 1.7971 | 1.9296 | 3.1430 |
| (0.45, 0.083, −0.25) | 1.4198 | 1.5287 | 1.7971 | 1.9296 | 3.1431 |
| (0.45, 0.083, −0.125) | 1.4198 | 1.5287 | 1.7971 | 1.9296 | 3.1431 |
| (0.5, 0.167, 0) | 1.4357 | 1.5294 | 1.7964 | 1.9296 | 3.1783 |
| (0.5, 0.167, 0.25) | 1.4357 | 1.5294 | 1.7964 | 1.9296 | 3.1784 |
| (0.5, 0.167, 0.125) | 1.4357 | 1.5294 | 1.7964 | 1.9296 | 3.1784 |
| (0.5, 0.167, 0.375) | 1.4357 | 1.5294 | 1.7964 | 1.9296 | 3.1784 |
| (0.5, 0.167, 0.5) | 1.4357 | 1.5294 | 1.7963 | 1.9296 | 3.1784 |
| (0.05, 0, 0) | 1.2879 | 1.3423 | 1.7959 | 3.0647 | 3.2639 |
| (0.05, 0, 0.125) | 1.2875 | 1.3421 | 1.7959 | 3.0647 | 3.2638 |
| (0.05, 0, 0.25) | 1.2869 | 1.3417 | 1.7959 | 3.0646 | 3.2637 |
| (0.05, 0, 0.375) | 1.2864 | 1.3414 | 1.7959 | 3.0646 | 3.2637 |
| (0.05, 0, 0.5) | 1.2863 | 1.3413 | 1.7959 | 3.0646 | 3.2637 |
| (0.05, 0, −0.375) | 1.2866 | 1.3415 | 1.7959 | 3.0646 | 3.2637 |
| (0.05, 0, −0.25) | 1.2872 | 1.3419 | 1.7959 | 3.0647 | 3.2639 |
| (0.05, 0, −0.125) | 1.2878 | 1.3422 | 1.7959 | 3.0647 | 3.2639 |
| (0.4, 0, 0) | 1.3842 | 1.4873 | 1.7877 | 1.9927 | 3.1688 |
| (0.4, 0, 0.25) | 1.3842 | 1.4874 | 1.7877 | 1.9927 | 3.1688 |
| (0.4, 0, 0.5) | 1.3842 | 1.4873 | 1.7877 | 1.9927 | 3.1688 |
| (0.4, 0, −0.25) | 1.3842 | 1.4874 | 1.7877 | 1.9928 | 3.1690 |
| (0.4, 0, 0.125) | 1.3842 | 1.4873 | 1.7877 | 1.9927 | 3.1687 |
| (0.4, 0, −0.375) | 1.3842 | 1.4873 | 1.7877 | 1.9927 | 3.1689 |
| (0.4, 0, −0.125) | 1.3842 | 1.4874 | 1.7877 | 1.9928 | 3.1690 |
| (0.4, 0, 0.375) | 1.3842 | 1.4874 | 1.7876 | 1.9927 | 3.1688 |
| (0.05, 0.083, 0) | 1.2763 | 1.3357 | 1.7668 | 3.0743 | 3.2843 |
| (0.05, 0.083, 0.125) | 1.2759 | 1.3356 | 1.7668 | 3.0742 | 3.2842 |
| (0.05, 0.083, 0.25) | 1.2752 | 1.3355 | 1.7668 | 3.0742 | 3.2841 |
| (0.05, 0.083, 0.375) | 1.2745 | 1.3354 | 1.7668 | 3.0741 | 3.2841 |
| (0.05, 0.083, 0.5) | 1.2744 | 1.3354 | 1.7668 | 3.0741 | 3.2842 |
| (0.05, 0.083, −0.375) | 1.2747 | 1.3354 | 1.7668 | 3.0741 | 3.2842 |
| (0.05, 0.083, −0.25) | 1.2755 | 1.3355 | 1.7668 | 3.0742 | 3.2843 |
| (0.05, 0.083, −0.125) | 1.2761 | 1.3357 | 1.7668 | 3.0743 | 3.2844 |
| (0.45, 0, 0.125) | 1.4183 | 1.5331 | 1.7666 | 1.9637 | 3.1198 |
| (0.45, 0, 0.5) | 1.4182 | 1.5330 | 1.7666 | 1.9637 | 3.1198 |
| (0.45, 0, −0.25) | 1.4182 | 1.5331 | 1.7666 | 1.9637 | 3.1199 |
| (0.45, 0, −0.125) | 1.4182 | 1.5330 | 1.7666 | 1.9637 | 3.1198 |
| (0.45, 0, 0) | 1.4182 | 1.5330 | 1.7665 | 1.9637 | 3.1197 |
| (0.45, 0, 0.25) | 1.4183 | 1.5330 | 1.7665 | 1.9637 | 3.1198 |
| (0.45, 0, 0.375) | 1.4183 | 1.5331 | 1.7665 | 1.9637 | 3.1198 |
| (0.45, 0, −0.375) | 1.4182 | 1.5330 | 1.7665 | 1.9637 | 3.1198 |
| (0.4, 0.083, −0.25) | 1.3867 | 1.4836 | 1.7440 | 2.0327 | 3.1894 |
| (0.4, 0.083, −0.125) | 1.3867 | 1.4836 | 1.7440 | 2.0327 | 3.1894 |
| (0.4, 0.083, 0) | 1.3867 | 1.4837 | 1.7439 | 2.0327 | 3.1894 |
| (0.4, 0.083, 0.125) | 1.3867 | 1.4837 | 1.7439 | 2.0327 | 3.1893 |
| (0.4, 0.083, 0.25) | 1.3867 | 1.4837 | 1.7439 | 2.0327 | 3.1892 |
| (0.4, 0.083, 0.375) | 1.3867 | 1.4837 | 1.7439 | 2.0327 | 3.1892 |
| (0.4, 0.083, 0.5) | 1.3867 | 1.4837 | 1.7439 | 2.0327 | 3.1893 |
| (0.4, 0.083, −0.375) | 1.3867 | 1.4837 | 1.7439 | 2.0327 | 3.1894 |
| (0, 0.167, 0) | 1.2296 | 1.3563 | 1.7298 | 3.1209 | 3.3316 |
| (0, 0.167, 0.25) | 1.2285 | 1.3564 | 1.7298 | 3.1207 | 3.3316 |
| (0, 0.167, 0.5) | 1.2277 | 1.3565 | 1.7298 | 3.1205 | 3.3316 |
| (0.5, 0.083, 0) | 1.4329 | 1.5436 | 1.7164 | 2.0090 | 3.1180 |
| (0.5, 0.083, 0.125) | 1.4329 | 1.5436 | 1.7164 | 2.0090 | 3.1180 |
| (0.5, 0.083, 0.25) | 1.4330 | 1.5437 | 1.7164 | 2.0090 | 3.1180 |
| (0.5, 0.083, 0.375) | 1.4329 | 1.5436 | 1.7164 | 2.0090 | 3.1180 |
| (0.5, 0.083, 0.5) | 1.4329 | 1.5436 | 1.7164 | 2.0090 | 3.1180 |
| (0.45, 0.25, 0) | 1.4290 | 1.5002 | 1.7001 | 2.0356 | 3.2847 |
| (0.45, 0.25, 0.125) | 1.4290 | 1.5002 | 1.7001 | 2.0356 | 3.2847 |
| (0.45, 0.25, 0.25) | 1.4290 | 1.5002 | 1.7001 | 2.0356 | 3.2847 |
| (0.45, 0.25, 0.375) | 1.4290 | 1.5003 | 1.7001 | 2.0356 | 3.2847 |
| (0.45, 0.25, 0.5) | 1.4290 | 1.5002 | 1.7001 | 2.0356 | 3.2847 |
| (0.45, 0.25, −0.375) | 1.4290 | 1.5002 | 1.7001 | 2.0356 | 3.2848 |
| (0.45, 0.25, −0.25) | 1.4290 | 1.5002 | 1.7001 | 2.0356 | 3.2848 |
| (0.45, 0.25, −0.125) | 1.4290 | 1.5002 | 1.7001 | 2.0356 | 3.2848 |
| (0.5, 0, 0.25) | 1.4318 | 1.5488 | 1.6899 | 2.0364 | 3.0948 |
| (0.5, 0, 0.5) | 1.4317 | 1.5489 | 1.6899 | 2.0364 | 3.0949 |
| (0.5, 0, 0) | 1.4317 | 1.5489 | 1.6898 | 2.0364 | 3.0949 |
| (0.1, 0, 0.25) | 1.2158 | 1.3186 | 1.6718 | 3.1126 | 3.2585 |
| (0.1, 0, 0.5) | 1.2156 | 1.3181 | 1.6718 | 3.1126 | 3.2587 |
| (0.1, 0, 0) | 1.2163 | 1.3194 | 1.6717 | 3.1126 | 3.2585 |
| (0.1, 0, −0.25) | 1.2161 | 1.3189 | 1.6717 | 3.1126 | 3.2585 |
| (0.5, 0.333, 0) | 1.4438 | 1.4892 | 1.6501 | 2.1034 | 3.1473 |
| (0.5, 0.333, 0.25) | 1.4437 | 1.4892 | 1.6501 | 2.1034 | 3.1473 |
| (0.5, 0.333, 0.5) | 1.4437 | 1.4892 | 1.6501 | 2.1034 | 3.1473 |
| (0.5, 0.333, 0.125) | 1.4437 | 1.4892 | 1.6501 | 2.1034 | 3.1473 |
| (0.5, 0.333, 0.375) | 1.4438 | 1.4892 | 1.6501 | 2.1034 | 3.1473 |
| (0.4, 0.167, −0.25) | 1.3934 | 1.4721 | 1.6331 | 2.1492 | 3.2483 |
| (0.4, 0.167, 0) | 1.3934 | 1.4721 | 1.6330 | 2.1492 | 3.2481 |
| (0.4, 0.167, 0.25) | 1.3934 | 1.4721 | 1.6330 | 2.1491 | 3.2480 |
| (0.4, 0.167, 0.5) | 1.3934 | 1.4721 | 1.6330 | 2.1492 | 3.2480 |
| (0.1, 0.167, 0) | 1.1891 | 1.2914 | 1.5840 | 3.1796 | 3.3301 |
| (0.1, 0.167, 0.25) | 1.1881 | 1.2913 | 1.5840 | 3.1795 | 3.3302 |
| (0.1, 0.167, 0.5) | 1.1879 | 1.2913 | 1.5840 | 3.1795 | 3.3302 |
| (0.1, 0.167, −0.25) | 1.1888 | 1.2914 | 1.5840 | 3.1795 | 3.3301 |
| (0.35, 0, 0) | 1.3385 | 1.4175 | 1.5804 | 2.3509 | 3.2103 |
| (0.35, 0, −0.375) | 1.3385 | 1.4175 | 1.5804 | 2.3509 | 3.2103 |
| (0.35, 0, −0.25) | 1.3385 | 1.4175 | 1.5804 | 2.3508 | 3.2104 |
| (0.35, 0, −0.125) | 1.3385 | 1.4175 | 1.5804 | 2.3508 | 3.2104 |
| (0.35, 0, 0.125) | 1.3385 | 1.4175 | 1.5803 | 2.3509 | 3.2102 |
| (0.35, 0, 0.25) | 1.3386 | 1.4175 | 1.5803 | 2.3509 | 3.2103 |
| (0.35, 0, 0.375) | 1.3386 | 1.4175 | 1.5803 | 2.3509 | 3.2102 |
| (0.35, 0, 0.5) | 1.3385 | 1.4175 | 1.5803 | 2.3509 | 3.2103 |
| (0.45, 0.333, 0.125) | 1.4352 | 1.4821 | 1.5434 | 2.2314 | 3.2891 |
| (0.45, 0.333, 0) | 1.4352 | 1.4821 | 1.5433 | 2.2314 | 3.2891 |
| (0.45, 0.333, 0.25) | 1.4352 | 1.4821 | 1.5433 | 2.2314 | 3.2891 |
| (0.45, 0.333, 0.375) | 1.4352 | 1.4821 | 1.5433 | 2.2314 | 3.2891 |
| (0.45, 0.333, 0.5) | 1.4352 | 1.4821 | 1.5433 | 2.2314 | 3.2891 |
| (0.45, 0.333, −0.375) | 1.4352 | 1.4821 | 1.5433 | 2.2314 | 3.2891 |
| (0.45, 0.333, −0.25) | 1.4352 | 1.4821 | 1.5433 | 2.2314 | 3.2891 |
| (0.45, 0.333, −0.125) | 1.4352 | 1.4821 | 1.5433 | 2.2314 | 3.2891 |
| (0.35, 0.083, −0.25) | 1.3420 | 1.4054 | 1.5428 | 2.4007 | 3.2247 |
| (0.35, 0.083, −0.125) | 1.3420 | 1.4054 | 1.5428 | 2.4007 | 3.2247 |
| (0.35, 0.083, 0) | 1.3420 | 1.4054 | 1.5427 | 2.4007 | 3.2246 |
| (0.35, 0.083, 0.125) | 1.3420 | 1.4054 | 1.5427 | 2.4007 | 3.2244 |
| (0.35, 0.083, 0.25) | 1.3421 | 1.4054 | 1.5427 | 2.4008 | 3.2243 |
| (0.35, 0.083, 0.375) | 1.3420 | 1.4054 | 1.5427 | 2.4008 | 3.2243 |
| (0.35, 0.083, 0.5) | 1.3420 | 1.4054 | 1.5427 | 2.4007 | 3.2244 |
| (0.35, 0.083, −0.375) | 1.3420 | 1.4054 | 1.5427 | 2.4007 | 3.2245 |
| (0, 0.333, 0) | 1.1121 | 1.3813 | 1.5420 | 3.4594 | 3.4682 |
| (0, 0.333, 0.25) | 1.1120 | 1.3813 | 1.5420 | 3.4593 | 3.4682 |
| (0, 0.333, 0.5) | 1.1118 | 1.3814 | 1.5419 | 3.4592 | 3.4681 |
| (0.5, 0.417, 0) | 1.4502 | 1.4565 | 1.4874 | 2.3190 | 2.8587 |
| (0.5, 0.417, 0.125) | 1.4502 | 1.4565 | 1.4874 | 2.3190 | 2.8588 |
| (0.5, 0.417, 0.25) | 1.4502 | 1.4565 | 1.4874 | 2.3190 | 2.8588 |
| (0.5, 0.417, 0.375) | 1.4502 | 1.4565 | 1.4874 | 2.3190 | 2.8588 |
| (0.5, 0.417, 0.5) | 1.4502 | 1.4565 | 1.4874 | 2.3190 | 2.8587 |
| (0.45, 0.417, 0) | 1.3782 | 1.4429 | 1.4667 | 2.4682 | 3.0352 |
| (0.45, 0.417, 0.125) | 1.3782 | 1.4429 | 1.4667 | 2.4682 | 3.0352 |
| (0.45, 0.417, 0.25) | 1.3782 | 1.4429 | 1.4667 | 2.4682 | 3.0352 |
| (0.45, 0.417, 0.375) | 1.3782 | 1.4429 | 1.4667 | 2.4682 | 3.0352 |
| (0.45, 0.417, 0.5) | 1.3782 | 1.4429 | 1.4667 | 2.4682 | 3.0352 |
| (0.45, 0.417, −0.375) | 1.3782 | 1.4429 | 1.4666 | 2.4682 | 3.0352 |
| (0.45, 0.417, −0.25) | 1.3782 | 1.4428 | 1.4666 | 2.4682 | 3.0352 |
| (0.45, 0.417, −0.125) | 1.3782 | 1.4429 | 1.4666 | 2.4682 | 3.0352 |
| (0.4, 0.333, 0) | 1.3281 | 1.4128 | 1.4658 | 2.5685 | 3.4197 |
| (0.4, 0.333, 0.25) | 1.3281 | 1.4128 | 1.4658 | 2.5686 | 3.4198 |
| (0.4, 0.333, 0.5) | 1.3281 | 1.4128 | 1.4658 | 2.5686 | 3.4197 |
| (0.4, 0.333, −0.25) | 1.3282 | 1.4128 | 1.4658 | 2.5686 | 3.4198 |
| (0.5, 0.5, 0.5) | 1.2851 | 1.4589 | 1.4625 | 2.5713 | 2.5724 |
| (0.5, 0.5, 0.25) | 1.2852 | 1.4589 | 1.4624 | 2.5713 | 2.5724 |
| (0.5, 0.5, 0) | 1.2853 | 1.4590 | 1.4623 | 2.5713 | 2.5724 |
| (0.1, 0.333, 0) | 1.1381 | 1.3247 | 1.4458 | 3.4338 | 3.4635 |

BoltzTraP2 returned 1.8401 eV for the valence band's top and 1.8837 eV for the conduction band's bottom. Their difference is a gap of 0.044 eV, against 0.075 eV in the run that relaxed the cell, which had rVV10 and other settings. The gap is left as it is, with no hybrid's correction.

A series can swing between its points, so 32 further k-points beside the edges were calculated and kept out of the fit:

| k | V1 calculated | V1 fitted | C1 calculated | C1 fitted |
| --- | --- | --- | --- | --- |
| (0.007, −0.005, 0.011) | 1.8384 | 1.8383 | 3.0494 | 3.0495 |
| (0.005, 0.026, −0.028) | 1.8358 | 1.8357 | 3.0498 | 3.0502 |
| (−0.019, 0.016, 0.071) | 1.8318 | 1.8312 | 3.0515 | 3.0518 |
| (−0.035, 0.068, −0.057) | 1.7974 | 1.7965 | 3.0623 | 3.0626 |
| (0.007, −0.005, 0.261) | 1.8383 | 1.8382 | 3.0493 | 3.0493 |
| (0.005, 0.026, 0.222) | 1.8358 | 1.8356 | 3.0498 | 3.0501 |
| (−0.019, 0.016, 0.321) | 1.8317 | 1.8311 | 3.0515 | 3.0516 |
| (−0.035, 0.068, 0.193) | 1.7974 | 1.7965 | 3.0623 | 3.0626 |
| (0.007, −0.005, −0.489) | 1.8383 | 1.8382 | 3.0493 | 3.0494 |
| (0.005, 0.026, 0.472) | 1.8357 | 1.8356 | 3.0497 | 3.0501 |
| (−0.019, 0.016, −0.429) | 1.8317 | 1.8311 | 3.0515 | 3.0516 |
| (−0.035, 0.068, 0.443) | 1.7974 | 1.7964 | 3.0622 | 3.0625 |
| (0.407, −0.005, 0.011) | 1.8159 | 1.8009 | 1.9521 | 1.9679 |
| (0.405, 0.026, −0.028) | 1.8041 | 1.7937 | 1.9665 | 1.9779 |
| (0.381, 0.016, 0.071) | 1.7071 | 1.7214 | 2.1174 | 2.1006 |
| (0.365, 0.068, −0.057) | 1.6120 | 1.6164 | 2.2656 | 2.2570 |
| (0.407, −0.005, 0.261) | 1.8159 | 1.8009 | 1.9520 | 1.9679 |
| (0.405, 0.026, 0.222) | 1.8041 | 1.7937 | 1.9664 | 1.9779 |
| (0.381, 0.016, 0.321) | 1.7070 | 1.7213 | 2.1173 | 2.1006 |
| (0.365, 0.068, 0.193) | 1.6119 | 1.6164 | 2.2656 | 2.2570 |
| (−0.493, 0.162, 0.011) | 1.7921 | 1.7950 | 1.9335 | 1.9310 |
| (−0.495, 0.193, −0.028) | 1.8333 | 1.8168 | 1.8940 | 1.9084 |
| (0.481, 0.183, 0.071) | 1.8320 | 1.8207 | 1.8935 | 1.9040 |
| (0.465, 0.235, −0.057) | 1.7764 | 1.7740 | 1.9530 | 1.9530 |
| (−0.493, 0.162, 0.261) | 1.7921 | 1.7950 | 1.9335 | 1.9310 |
| (−0.495, 0.193, 0.222) | 1.8333 | 1.8169 | 1.8940 | 1.9084 |
| (0.481, 0.183, 0.321) | 1.8319 | 1.8207 | 1.8935 | 1.9040 |
| (0.465, 0.235, 0.193) | 1.7764 | 1.7740 | 1.9530 | 1.9530 |
| (−0.493, 0.162, −0.489) | 1.7921 | 1.7949 | 1.9335 | 1.9310 |
| (−0.495, 0.193, 0.472) | 1.8333 | 1.8168 | 1.8940 | 1.9084 |
| (0.481, 0.183, −0.429) | 1.8319 | 1.8207 | 1.8935 | 1.9040 |
| (0.465, 0.235, 0.443) | 1.7764 | 1.7740 | 1.9530 | 1.9530 |

Over all the bands, weighted by how near each level is to its edge, the root mean square miss is 9.3 meV. The series overshoots the calculated edges by 5 meV at most.

### Valleys and band edges

A valley is a minimum of a band's distance from the gap. Minima with a barrier of under 15 meV between them count as one valley, which is placed at a point of symmetry if it holds one, and its depth is that of its lowest point. These lie within 0.3 eV of their edge. Copies are those that symmetry makes, less any that are joined in that way, and more copies or bands hold more carriers at the same energy.

| Carriers | k | Depth (eV) | Copies | Bands |
| --- | --- | --- | --- | --- |
| holes | (0, 0, 0) | 0.000 | 1 | 1 |
| holes | (0.452, 0.15, −0.208) | 0.000 | 4 | 1 |
| holes | (0.5, 0, 0.5) | 0.291 | 1 | 1 |
| electrons | (0.452, 0.15, −0.167) | 0.000 | 4 | 1 |

The highest valence band is 0.59 eV wide among the calculated points, and the lowest conduction band 1.64 eV.

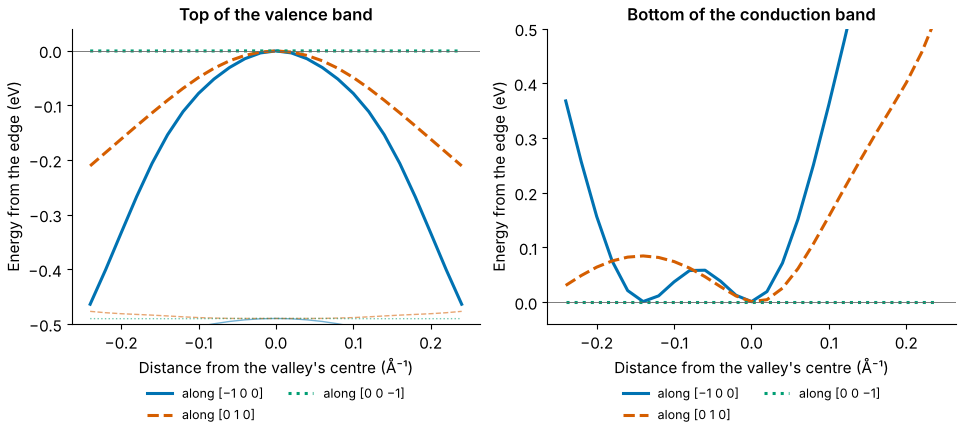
The interpolated bands of Dy3Au4F13 (S1) near each edge, in r²SCAN, along the three principal axes of that side's conductivity. Thick lines are the band at the edge, and thin ones any of the next three that come into view. The two panels have their own scales.

The band at the holes' edge, in eV from that edge, through k = (0, 0, 0):

| Distance (Å⁻¹) | Along [−1 0 0] | Along [0 1 0] | Along [0 0 −1] |
| --- | --- | --- | --- |
| −0.24 | −0.4637 | −0.2108 | −0.0008 |
| −0.22 | −0.4006 | −0.1864 | −0.0008 |
| −0.20 | −0.3335 | −0.1620 | −0.0008 |
| −0.18 | −0.2672 | −0.1377 | −0.0008 |
| −0.16 | −0.2062 | −0.1139 | −0.0008 |
| −0.14 | −0.1540 | −0.0909 | −0.0008 |
| −0.12 | −0.1117 | −0.0691 | −0.0008 |
| −0.10 | −0.0784 | −0.0493 | −0.0008 |
| −0.08 | −0.0521 | −0.0324 | −0.0008 |
| −0.06 | −0.0311 | −0.0188 | −0.0007 |
| −0.04 | −0.0149 | −0.0089 | −0.0007 |
| −0.02 | −0.0044 | −0.0028 | −0.0007 |
| 0.00 | −0.0007 | −0.0007 | −0.0007 |
| 0.02 | −0.0044 | −0.0028 | −0.0007 |
| 0.04 | −0.0149 | −0.0089 | −0.0007 |
| 0.06 | −0.0311 | −0.0188 | −0.0007 |
| 0.08 | −0.0521 | −0.0324 | −0.0008 |
| 0.10 | −0.0784 | −0.0493 | −0.0008 |
| 0.12 | −0.1117 | −0.0691 | −0.0008 |
| 0.14 | −0.1540 | −0.0909 | −0.0008 |
| 0.16 | −0.2062 | −0.1139 | −0.0008 |
| 0.18 | −0.2672 | −0.1377 | −0.0008 |
| 0.20 | −0.3335 | −0.1620 | −0.0008 |
| 0.22 | −0.4006 | −0.1864 | −0.0008 |
| 0.24 | −0.4637 | −0.2108 | −0.0008 |

Its rise is its mean move away from the gap at ±0.04 Å⁻¹, and a parabola has m/mₑ = 3.81 eV Å² × k² over that rise. These masses are the fitted series' at this one point, and the next section's average over all the warm carriers. A rise that is smaller than the fit's miss of 9.3 meV gives only a rough one.

| Along | Rise (meV) | Mass (mₑ) |
| --- | --- | --- |
| [−1 0 0] | 14.20 | 0.43 |
| [0 1 0] | 8.20 | 0.74 |
| [0 0 −1] | 0.00 | flat |

The band at the electrons' edge, in eV from that edge, through k = (0.452, 0.15, −0.167):

| Distance (Å⁻¹) | Along [−1 0 0] | Along [0 1 0] | Along [0 0 −1] |
| --- | --- | --- | --- |
| −0.24 | 0.3679 | 0.0307 | 0.0011 |
| −0.22 | 0.2570 | 0.0487 | 0.0011 |
| −0.20 | 0.1568 | 0.0641 | 0.0011 |
| −0.18 | 0.0752 | 0.0755 | 0.0011 |
| −0.16 | 0.0213 | 0.0824 | 0.0011 |
| −0.14 | 0.0012 | 0.0846 | 0.0011 |
| −0.12 | 0.0116 | 0.0818 | 0.0011 |
| −0.10 | 0.0372 | 0.0743 | 0.0011 |
| −0.08 | 0.0579 | 0.0624 | 0.0011 |
| −0.06 | 0.0585 | 0.0466 | 0.0011 |
| −0.04 | 0.0385 | 0.0284 | 0.0011 |
| −0.02 | 0.0127 | 0.0114 | 0.0011 |
| 0.00 | 0.0011 | 0.0011 | 0.0011 |
| 0.02 | 0.0194 | 0.0046 | 0.0011 |
| 0.04 | 0.0715 | 0.0256 | 0.0011 |
| 0.06 | 0.1515 | 0.0613 | 0.0011 |
| 0.08 | 0.2508 | 0.1068 | 0.0011 |
| 0.10 | 0.3615 | 0.1570 | 0.0011 |
| 0.12 | 0.4789 | 0.2081 | 0.0011 |
| 0.14 | 0.5998 | 0.2584 | 0.0011 |
| 0.16 | 0.7215 | 0.3070 | 0.0011 |
| 0.18 | 0.8405 | 0.3534 | 0.0011 |
| 0.20 | 0.9528 | 0.4012 | 0.0011 |
| 0.22 | 1.0545 | 0.4569 | 0.0011 |
| 0.24 | 1.1427 | 0.5258 | 0.0011 |

Its rises and masses are found in the same way.

| Along | Rise (meV) | Mass (mₑ) |
| --- | --- | --- |
| [−1 0 0] | 53.90 | 0.11 |
| [0 1 0] | 25.90 | 0.24 |
| [0 0 −1] | 0.00 | flat |

### Effective masses

The mass that counts for conduction averages over every valley and band that the carriers occupy. With one time τ between collisions, σ = ne²τ/m, so the calculated σ/τ and n give the tensor 1/m without any knowledge of τ.

For holes at 300 K, BoltzTraP2 returned these densities and conductivities, with σ/τ in 10¹⁶ S/(m s):

| Fermi level into the band (eV) | Holes per cm³ | xx | xy | xz | yy | yz | zz |
| --- | --- | --- | --- | --- | --- | --- | --- |
| −0.230 | 1.45×10¹⁶ | 0.1690 | 0.0000 | −0.0001 | 0.0863 | 0.0000 | 0.0000 |
| −0.210 | 3.14×10¹⁶ | 0.3662 | 0.0000 | −0.0002 | 0.1870 | 0.0000 | 0.0000 |
| −0.190 | 6.80×10¹⁶ | 0.7936 | 0.0000 | −0.0005 | 0.4053 | 0.0000 | 0.0000 |
| −0.170 | 1.47×10¹⁷ | 1.7197 | 0.0000 | −0.0010 | 0.8782 | 0.0000 | 0.0000 |
| −0.150 | 3.19×10¹⁷ | 3.7247 | 0.0000 | −0.0021 | 1.9020 | 0.0000 | 0.0000 |
| −0.130 | 6.90×10¹⁷ | 8.0596 | 0.0000 | −0.0046 | 4.1148 | 0.0000 | 0.0001 |
| −0.110 | 1.49×10¹⁸ | 17.4048 | 0.0000 | −0.0099 | 8.8823 | 0.0000 | 0.0001 |
| −0.090 | 3.21×10¹⁸ | 37.4242 | 0.0000 | −0.0213 | 19.0819 | 0.0000 | 0.0002 |
| −0.070 | 6.85×10¹⁸ | 79.7439 | 0.0000 | −0.0454 | 40.5833 | 0.0000 | 0.0005 |
| −0.050 | 1.44×10¹⁹ | 166.8070 | 0.0000 | −0.0949 | 84.5572 | 0.0000 | 0.0011 |
| −0.030 | 2.93×10¹⁹ | 336.7790 | 0.0000 | −0.1916 | 169.3700 | 0.0000 | 0.0023 |
| −0.010 | 5.64×10¹⁹ | 639.7450 | 0.0000 | −0.3639 | 317.0060 | 0.0000 | 0.0044 |

Between those rows, the 2.9×10¹⁹ holes per cm³ of a net doping of 10¹⁷ have this σ/τ, in the same unit:

```
  331.9481     0.0000    -0.1888
    0.0000   166.9728     0.0000
   -0.1888     0.0000     0.0022
```

Dividing by ne²/mₑ = 81.34, also in that unit, gives 1/m in 1/mₑ:

```
    4.081     0.000    -0.002
    0.000     2.053     0.000
   -0.002     0.000     0.000
```

Its principal masses are 0.25 along [1 0 0], 0.49 along [0 1 0] and over 30 along [0 0 1]. The conductivity mass of grains side by side is their harmonic mean, 0.489 mₑ. The Fermi level lies 0.030 eV from the edge, inside the gap, where one parabolic band of free electrons would hold 7.01×10¹⁸ per cm³. The density-of-states mass is therefore (2.89×10¹⁹/7.01×10¹⁸)^(2/3) = 2.57 mₑ.

With four different tenths of the k-points left out of the fit, though never the two at the edges, the conductivity mass is 0.5089, 0.4904, 0.4980 and 0.4927. Its largest change, 0.020 mₑ, is taken as the error from the sampling.

For electrons at 300 K, BoltzTraP2 returned these densities and conductivities, with σ/τ in 10¹⁶ S/(m s):

| Fermi level into the band (eV) | Electrons per cm³ | xx | xy | xz | yy | yz | zz |
| --- | --- | --- | --- | --- | --- | --- | --- |
| −0.224 | 1.04×10¹⁶ | 0.1689 | 0.0000 | −0.0001 | 0.0900 | 0.0000 | 0.0000 |
| −0.204 | 2.26×10¹⁶ | 0.3662 | 0.0000 | −0.0002 | 0.1950 | 0.0000 | 0.0000 |
| −0.184 | 4.90×10¹⁶ | 0.7935 | 0.0000 | −0.0005 | 0.4226 | 0.0000 | 0.0000 |
| −0.164 | 1.06×10¹⁷ | 1.7192 | 0.0000 | −0.0010 | 0.9155 | 0.0000 | 0.0000 |
| −0.144 | 2.30×10¹⁷ | 3.7227 | 0.0000 | −0.0021 | 1.9822 | 0.0000 | 0.0000 |
| −0.124 | 4.98×10¹⁷ | 8.0510 | 0.0000 | −0.0046 | 4.2860 | 0.0000 | 0.0000 |
| −0.104 | 1.07×10¹⁸ | 17.3660 | 0.0000 | −0.0099 | 9.2404 | 0.0000 | 0.0000 |
| −0.084 | 2.31×10¹⁸ | 37.2489 | 0.0000 | −0.0212 | 19.7990 | 0.0000 | 0.0001 |
| −0.064 | 4.91×10¹⁸ | 78.9678 | 0.0000 | −0.0449 | 41.8782 | 0.0000 | 0.0002 |
| −0.044 | 1.02×10¹⁹ | 163.5460 | 0.0000 | −0.0930 | 86.3086 | 0.0000 | 0.0003 |
| −0.024 | 2.05×10¹⁹ | 324.4160 | 0.0000 | −0.1845 | 169.4530 | 0.0000 | 0.0007 |
| −0.004 | 3.86×10¹⁹ | 600.2400 | 0.0000 | −0.3414 | 307.1000 | 0.0000 | 0.0013 |
| +0.016 | 6.66×10¹⁹ | 1011.6500 | 0.0000 | −0.5755 | 498.3750 | 0.0000 | 0.0023 |

Between those rows, the 2.9×10¹⁹ electrons per cm³ of a net doping of 10¹⁷ have this σ/τ, in the same unit:

```
  452.8976     0.0000    -0.2576
    0.0000   234.3792     0.0000
   -0.2576     0.0000     0.0009
```

Dividing by ne²/mₑ = 81.32, also in that unit, gives 1/m in 1/mₑ:

```
    5.570     0.000    -0.003
    0.000     2.882     0.000
   -0.003     0.000     0.000
```

Its principal masses are 0.18 along [1 0 0], 0.35 along [0 1 0] and over 30 along [0 0 1]. The conductivity mass of grains side by side is their harmonic mean, 0.355 mₑ. The Fermi level lies 0.013 eV from the edge, inside the gap, where one parabolic band of free electrons would hold 1.27×10¹⁹ per cm³. The density-of-states mass is therefore (2.89×10¹⁹/1.27×10¹⁹)^(2/3) = 1.73 mₑ.

With four different tenths of the k-points left out of the fit, though never the two at the edges, the conductivity mass is 0.3650, 0.3574, 0.3594 and 0.3581. Its largest change, 0.010 mₑ, is taken as the error from the sampling. BoltzTraP2's four fits and sums, for both carriers, took 13 s on 4 CPUs (AMD EPYC).

Hotter carriers reach further from the edge, where a band is no longer a parabola and other valleys begin:

| Carriers | T (K) | Lightest | Middle | Heaviest | Conductivity mass | Density-of-states mass |
| --- | --- | --- | --- | --- | --- | --- |
| holes | 300 | 0.245 | 0.487 | over 30 | 0.489 | 2.57 |
| holes | 600 | 0.296 | 0.657 | over 30 | 0.612 | 2.05 |
| holes | 900 | 0.365 | 0.865 | over 30 | 0.770 | 1.85 |
| electrons | 300 | 0.180 | 0.347 | over 30 | 0.355 | 1.73 |
| electrons | 600 | 0.203 | 0.491 | over 30 | 0.430 | 1.34 |
| electrons | 900 | 0.213 | 0.585 | over 30 | 0.469 | 1.09 |

### The undoped crystal

A band holds carriers as N = 2(m kT/2πħ²)^(3/2) levels at its edge would, with m the density-of-states mass above. Heat then excites nᵢ = √(N_c N_v) exp(−E_g/2kT) of each kind. The gap is 0.044 eV, as these bands have it, with no hybrid's correction, which may make nᵢ too high, and is kept at its value for atoms at rest.

| T (K) | N_c (per cm³) | N_v (per cm³) | E_g/2kT | nᵢ (per cm³) | Fermi level above the valence top (eV) |
| --- | --- | --- | --- | --- | --- |
| 300 | 5.71×10¹⁹ | 1.03×10²⁰ | 0.84 | 3.31×10¹⁹ | 0.029 |
| 600 | 1.10×10²⁰ | 2.09×10²⁰ | 0.42 | 9.95×10¹⁹ | 0.038 |
| 900 | 1.49×10²⁰ | 3.28×10²⁰ | 0.28 | 1.67×10²⁰ | 0.053 |

### The Hall effect

With one kind of carrier alone, a Hall measurement gives n/r in place of the carriers' density n. With one time between collisions, the factor r is 1 for a single parabolic band, and departs from it where bands are warped or where light and heavy carriers conduct together. The sums were taken on a mesh of 125×75×25. For each carrier, S is the sum of v²(−∂f/∂E) along an axis, in 1/mₑ, and A is that of the slopes times the band's curvature in the plane of two axes, in 1/mₑ². For a field along axis 3, r₃ = A₁₂/(S₁S₂), and likewise for the others. None is given where the carriers would have to move along an axis with a mass over 3, since they would hop. A time that changes with energy would raise r. The fit and these sums took 8 s on 16 CPUs (Intel Xeon @ 2.80GHz).

For holes, axes 1, 2 and 3 lie along [−1 0 0], [0 −1 0] and [0 0 1].

| T (K) | Per cm³ | S₁ | S₂ | S₃ | A₂₃ | A₁₃ | A₁₂ | r₃ |
| --- | --- | --- | --- | --- | --- | --- | --- | --- |
| 300 | 10¹⁷ | 4.145 | 2.117 | 2.631×10⁻⁵ | 4.206×10⁻⁵ | −1.596×10⁻⁴ | 4.646 | 0.53 |
| 300 | 10¹⁹ | 4.123 | 2.095 | 2.625×10⁻⁵ | 3.978×10⁻⁵ | −1.669×10⁻⁴ | 4.514 | 0.52 |
| 300 | 10²⁰ | 3.938 | 1.905 | 2.721×10⁻⁵ | 2.350×10⁻⁵ | −2.283×10⁻⁴ | 3.582 | 0.48 |
| 600 | 10¹⁷ | 3.496 | 1.612 | 3.627×10⁻⁵ | 8.833×10⁻⁶ | −2.685×10⁻⁴ | 3.161 | 0.56 |
| 600 | 10¹⁹ | 3.482 | 1.601 | 3.649×10⁻⁵ | 8.116×10⁻⁶ | −2.708×10⁻⁴ | 3.129 | 0.56 |
| 600 | 10²⁰ | 3.351 | 1.504 | 3.870×10⁻⁵ | 2.172×10⁻⁶ | −2.894×10⁻⁴ | 2.882 | 0.57 |
| 900 | 10¹⁷ | 2.907 | 1.259 | 3.769×10⁻⁵ | −6.893×10⁻⁷ | −2.303×10⁻⁴ | 2.470 | 0.67 |
| 900 | 10¹⁹ | 2.895 | 1.251 | 3.777×10⁻⁵ | −9.685×10⁻⁷ | −2.301×10⁻⁴ | 2.454 | 0.68 |
| 900 | 10²⁰ | 2.783 | 1.182 | 3.840×10⁻⁵ | −3.223×10⁻⁶ | −2.260×10⁻⁴ | 2.317 | 0.70 |

For electrons, axes 1, 2 and 3 lie along [−1 0 0], [0 −1 0] and [0 0 1].

| T (K) | Per cm³ | S₁ | S₂ | S₃ | A₂₃ | A₁₃ | A₁₂ | r₃ |
| --- | --- | --- | --- | --- | --- | --- | --- | --- |
| 300 | 10¹⁷ | 5.741 | 3.056 | 9.500×10⁻⁶ | 2.721×10⁻⁵ | −6.769×10⁻⁵ | 9.521 | 0.54 |
| 300 | 10¹⁹ | 5.677 | 2.996 | 9.532×10⁻⁶ | 2.623×10⁻⁵ | −7.245×10⁻⁵ | 9.108 | 0.54 |
| 300 | 10²⁰ | 5.260 | 2.459 | 1.114×10⁻⁵ | 2.066×10⁻⁵ | −1.140×10⁻⁴ | 6.540 | 0.51 |
| 600 | 10¹⁷ | 5.124 | 2.283 | 1.452×10⁻⁵ | 2.190×10⁻⁵ | −1.219×10⁻⁴ | 6.736 | 0.58 |
| 600 | 10¹⁹ | 5.100 | 2.252 | 1.472×10⁻⁵ | 2.169×10⁻⁵ | −1.241×10⁻⁴ | 6.628 | 0.58 |
| 600 | 10²⁰ | 4.895 | 1.986 | 1.693×10⁻⁵ | 2.054×10⁻⁵ | −1.414×10⁻⁴ | 5.879 | 0.60 |
| 900 | 10¹⁷ | 4.872 | 1.949 | 1.697×10⁻⁵ | 2.267×10⁻⁵ | −1.144×10⁻⁴ | 6.017 | 0.63 |
| 900 | 10¹⁹ | 4.857 | 1.930 | 1.712×10⁻⁵ | 2.267×10⁻⁵ | −1.146×10⁻⁴ | 5.970 | 0.64 |
| 900 | 10²⁰ | 4.732 | 1.766 | 1.843×10⁻⁵ | 2.312×10⁻⁵ | −1.123×10⁻⁴ | 5.630 | 0.67 |

### Limits

A mass's error bar is its largest change when a tenth of the k-points is left out of the fit. That covers the sampling alone, and not the functional or the model. Along [0 0 1] the holes' mass is over 3, so their motion that way would be by hopping, and band transport's values along it aren't to be believed. Along [0 0 1] the electrons' mass is over 3, so their motion that way would be by hopping, and band transport's values along it aren't to be believed. Heat excites so many carriers across this gap that a net doping of 10¹⁷ means 2.9×10¹⁹ holes or 2.9×10¹⁹ electrons per cm³ at 300 K, and the masses are for those. Spin–orbit coupling is left out of S1, though heavy elements make up much of a band edge in the run that relaxed the cell, so that side's mass is uncertain. The 4f electrons are held in the core, so their levels and moments, which may trap or scatter carriers, are left out. No Boltzmann mobility is given. The least direct gap is under 0.5 eV in the r²SCAN+rVV10 run that relaxed the cell, so the lightest mass is probably too small. Whether the crystal can be doped is a question for its defects.
